# Thermoelectric transport: Al5N3P2O12, polymorph S1

The bands are VASP's, in r²SCAN, with a Hubbard U where the polymorph has one.

The nominal charges in Al5N3P2O12 are Al +3, N +5, P -3 and O -2.

## Thermoelectric transport in Al5N3P2O12 (S1)

The values are those of state S1, which stands for the polymorph. The bands, and any rates of scattering, are those of the calculation of the carriers.

### From the bands alone

The Seebeck coefficient S is the mean entropy that a carrier takes with it, over its charge. It depends on how the time between collisions changes with energy, and not on its size, so with few carriers, all of one kind, the bands nearly settle it. Rigid bands are filled to each doping. Two simple models show how much it hangs on the scattering: one time for all carriers, and a rate in proportion to the density of states, as sound waves give. σ/τ is the conductivity for each second of that one time. A mean S is tr(σS)/tr σ, in which each direction counts by its conductivity, so off-diagonal terms can put it outside the three entries shown. The second model's rate can turn the sign of S, which is that model's doing and no prediction. Where heat excites about as many carriers as the doping gives, electrons and holes cancel in S, which then hangs on the gap and on the ratio of their times.

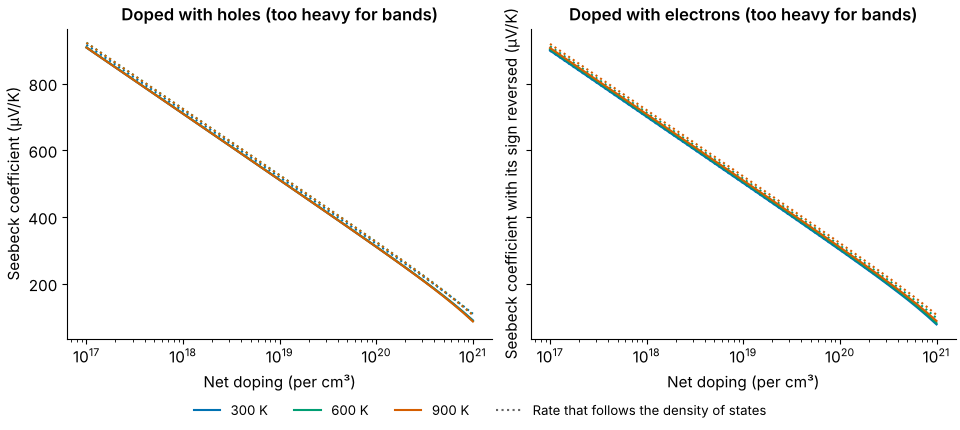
The Seebeck coefficient of Al5N3P2O12 (S1) from its bands alone, for grains side by side. Solid lines give every carrier the same time between collisions, and dotted ones a rate of scattering in proportion to the density of states. Where the carriers are too heavy for bands, the values are only formal.

With holes, which are too heavy for band transport, so that these are formal values, BoltzTraP2's sums give the following, with S in μV/K:

| T (K) | Net doping per cm³ | Fermi level into the band (eV) | S xx | S yy | S zz | Mean S | Mean S in the second model | σ/τ (S/(m s)) |
| --- | --- | --- | --- | --- | --- | --- | --- | --- |
| 300 | 10¹⁷ | −0.247 | +906 | +922 | +906 | +908 | +916 | 5.32×10¹³ |
| 300 | 3×10¹⁷ | −0.219 | +812 | +827 | +811 | +813 | +822 | 1.60×10¹⁴ |
| 300 | 10¹⁸ | −0.187 | +708 | +724 | +707 | +709 | +718 | 5.32×10¹⁴ |
| 300 | 3×10¹⁸ | −0.159 | +613 | +629 | +612 | +615 | +623 | 1.59×10¹⁵ |
| 300 | 10¹⁹ | −0.128 | +509 | +525 | +508 | +511 | +519 | 5.31×10¹⁵ |
| 300 | 3×10¹⁹ | −0.099 | +414 | +430 | +413 | +416 | +424 | 1.58×10¹⁶ |
| 300 | 10²⁰ | −0.068 | +309 | +325 | +308 | +310 | +320 | 5.19×10¹⁶ |
| 300 | 3×10²⁰ | −0.037 | +210 | +226 | +210 | +211 | +223 | 1.48×10¹⁷ |
| 300 | 10²¹ | +0.001 | +87 | +106 | +89 | +90 | +110 | 4.00×10¹⁷ |
| 600 | 10¹⁷ | −0.517 | +907 | +916 | +908 | +908 | +922 | 2.87×10¹³ |
| 600 | 3×10¹⁷ | −0.460 | +812 | +822 | +813 | +814 | +828 | 8.62×10¹³ |
| 600 | 10¹⁸ | −0.398 | +708 | +718 | +709 | +710 | +724 | 2.87×10¹⁴ |
| 600 | 3×10¹⁸ | −0.341 | +614 | +623 | +615 | +615 | +629 | 8.61×10¹⁴ |
| 600 | 10¹⁹ | −0.279 | +510 | +519 | +511 | +511 | +525 | 2.87×10¹⁵ |
| 600 | 3×10¹⁹ | −0.221 | +415 | +424 | +416 | +416 | +430 | 8.56×10¹⁵ |
| 600 | 10²⁰ | −0.158 | +309 | +319 | +310 | +311 | +325 | 2.80×10¹⁶ |
| 600 | 3×10²⁰ | −0.098 | +210 | +219 | +211 | +211 | +227 | 7.97×10¹⁶ |
| 600 | 10²¹ | −0.023 | +86 | +96 | +88 | +88 | +107 | 2.14×10¹⁷ |
| 900 | 10¹⁷ | −0.788 | +907 | +913 | +907 | +908 | +922 | 1.96×10¹³ |
| 900 | 3×10¹⁷ | −0.702 | +812 | +819 | +813 | +813 | +827 | 5.89×10¹³ |
| 900 | 10¹⁸ | −0.609 | +708 | +715 | +709 | +709 | +724 | 1.96×10¹⁴ |
| 900 | 3×10¹⁸ | −0.524 | +613 | +620 | +614 | +615 | +629 | 5.89×10¹⁴ |
| 900 | 10¹⁹ | −0.430 | +509 | +516 | +510 | +511 | +525 | 1.96×10¹⁵ |
| 900 | 3×10¹⁹ | −0.345 | +414 | +421 | +415 | +416 | +430 | 5.85×10¹⁵ |
| 900 | 10²⁰ | −0.250 | +309 | +316 | +310 | +310 | +325 | 1.91×10¹⁶ |
| 900 | 3×10²⁰ | −0.160 | +209 | +216 | +210 | +211 | +226 | 5.44×10¹⁶ |
| 900 | 10²¹ | −0.048 | +85 | +92 | +87 | +87 | +106 | 1.45×10¹⁷ |

With four different tenths of the k-points left out of the fit, the mean S at 300 K and 10¹⁹ holes per cm³ is +510.6, +510.7, +510.6 and +510.7.

With electrons, which are too heavy for band transport, so that these are formal values, BoltzTraP2's sums give the following, with S in μV/K:

| T (K) | Net doping per cm³ | Fermi level into the band (eV) | S xx | S yy | S zz | Mean S | Mean S in the second model | σ/τ (S/(m s)) |
| --- | --- | --- | --- | --- | --- | --- | --- | --- |
| 300 | 10¹⁷ | −0.255 | −896 | −910 | −896 | −899 | −898 | 2.36×10¹³ |
| 300 | 3×10¹⁷ | −0.226 | −802 | −815 | −802 | −804 | −804 | 7.07×10¹³ |
| 300 | 10¹⁸ | −0.195 | −698 | −712 | −698 | −700 | −700 | 2.35×10¹⁴ |
| 300 | 3×10¹⁸ | −0.167 | −603 | −617 | −603 | −606 | −605 | 7.06×10¹⁴ |
| 300 | 10¹⁹ | −0.135 | −499 | −513 | −499 | −502 | −501 | 2.35×10¹⁵ |
| 300 | 3×10¹⁹ | −0.107 | −404 | −418 | −404 | −407 | −406 | 7.00×10¹⁵ |
| 300 | 10²⁰ | −0.075 | −299 | −312 | −299 | −301 | −301 | 2.28×10¹⁶ |
| 300 | 3×10²⁰ | −0.045 | −199 | −213 | −199 | −202 | −203 | 6.41×10¹⁶ |
| 300 | 10²¹ | −0.007 | −75 | −89 | −75 | −78 | −85 | 1.65×10¹⁷ |
| 600 | 10¹⁷ | −0.525 | −903 | −908 | −901 | −903 | −911 | 1.16×10¹³ |
| 600 | 3×10¹⁷ | −0.469 | −808 | −814 | −806 | −808 | −817 | 3.48×10¹³ |
| 600 | 10¹⁸ | −0.406 | −704 | −710 | −702 | −704 | −713 | 1.16×10¹⁴ |
| 600 | 3×10¹⁸ | −0.350 | −610 | −615 | −608 | −609 | −618 | 3.47×10¹⁴ |
| 600 | 10¹⁹ | −0.287 | −506 | −511 | −504 | −506 | −514 | 1.16×10¹⁵ |
| 600 | 3×10¹⁹ | −0.230 | −410 | −416 | −409 | −410 | −419 | 3.45×10¹⁵ |
| 600 | 10²⁰ | −0.167 | −305 | −311 | −303 | −305 | −314 | 1.12×10¹⁶ |
| 600 | 3×10²⁰ | −0.107 | −206 | −211 | −203 | −205 | −216 | 3.17×10¹⁶ |
| 600 | 10²¹ | −0.032 | −83 | −87 | −80 | −82 | −97 | 8.27×10¹⁶ |
| 900 | 10¹⁷ | −0.798 | −913 | −910 | −903 | −907 | −919 | 7.63×10¹² |
| 900 | 3×10¹⁷ | −0.712 | −819 | −815 | −809 | −812 | −824 | 2.29×10¹³ |
| 900 | 10¹⁸ | −0.619 | −715 | −711 | −705 | −708 | −720 | 7.63×10¹³ |
| 900 | 3×10¹⁸ | −0.534 | −620 | −617 | −610 | −613 | −626 | 2.29×10¹⁴ |
| 900 | 10¹⁹ | −0.440 | −516 | −513 | −506 | −510 | −522 | 7.61×10¹⁴ |
| 900 | 3×10¹⁹ | −0.355 | −421 | −418 | −411 | −414 | −427 | 2.27×10¹⁵ |
| 900 | 10²⁰ | −0.260 | −316 | −312 | −306 | −309 | −322 | 7.41×10¹⁵ |
| 900 | 3×10²⁰ | −0.170 | −218 | −213 | −206 | −210 | −224 | 2.10×10¹⁶ |
| 900 | 10²¹ | −0.059 | −101 | −91 | −83 | −88 | −107 | 5.51×10¹⁶ |

With four different tenths of the k-points left out of the fit, the mean S at 300 K and 10¹⁹ electrons per cm³ is −501.6, −501.7, −501.7 and −501.7.

### Limits

The error bar on a Seebeck coefficient from the bands alone is its largest change when a tenth of the k-points is left out of the fit. That covers the sampling alone, and not the functional or the model. No power factor is given for holes. The holes' conductivity mass is over 3 electron masses, so they would go only about an atomic spacing between collisions, and band transport doesn't describe them. No power factor is given for electrons. The electrons' conductivity mass is over 3 electron masses, so they would go only about an atomic spacing between collisions, and band transport doesn't describe them. The holes are so heavy that they may hop, and the Seebeck coefficient of a band then doesn't apply. The electrons are so heavy that they may hop, and the Seebeck coefficient of a band then doesn't apply. The bands are taken as rigid, and as they are at 0 K. Whether the crystal can be doped so far, or survives these temperatures, isn't decided here.
